# Elastic constants: PoPtO3, polymorph S1 (part 2 of 2)

Calculated with VASP (r²SCAN+rVV10).

The nominal charges in PoPtO3 are Po +2, Pt +4 and O -2.

## Elastic constants of PoPtO3, polymorph S1

Strain 3 is ε₃ = 1%, ε₆ = 1.5%.

```
point 1
DAV:  10    -0.525742364443E+03   -0.18084E-06   -0.47140E-07  4760   0.901E-03
   1 F= -.52574236E+03 E0= -.52574236E+03  d E =-.886984E-98
  in kB     -18.14722   -16.84216   -21.86712   -17.70713     0.00000     0.00000
  largest force 240.4 meV/Å
point 2
DAV:   9    -0.525760663317E+03   -0.90371E-06   -0.12392E-06  5074   0.112E-02
   1 F= -.52576066E+03 E0= -.52576066E+03  d E =-.797217E-87
  in kB     -11.56842   -11.48667    -9.93293   -10.82417     0.00000     0.00000
  largest force 26.7 meV/Å
point 3
DAV:   8    -0.525761081774E+03   -0.92688E-07   -0.92837E-07  4456   0.104E-02
   1 F= -.52576108E+03 E0= -.52576108E+03  d E =-.443072E-71
  in kB     -10.94952   -11.57617   -11.57685   -11.09665     0.00000     0.00000
  largest force 9.1 meV/Å
point 4
DAV:   6    -0.525761111968E+03    0.67566E-06   -0.21870E-06  5508   0.125E-02
   1 F= -.52576111E+03 E0= -.52576111E+03  d E =-.948673E-65
  in kB     -10.95586   -11.53865   -11.19625   -11.16116     0.00000     0.00000
  largest force 2.8 meV/Å
point 5
DAV:  14    -0.525761111808E+03    0.21682E-08   -0.71846E-09  3996   0.894E-04
   1 F= -.52576111E+03 E0= -.52576111E+03  d E =-.105964E-62
  in kB     -10.91134   -11.48954   -11.12787   -11.16178     0.00000     0.00000
  largest force 2.6 meV/Å
```

The last point's cell, positions and forces are:

```
  volume of cell :      290.39
      direct lattice vectors                 reciprocal lattice vectors
     0.000000000  0.000000000  4.638337400     0.000000000  0.000000000  0.215594493
     0.047474600  6.329943600 -0.000000000    -0.001184911  0.157988178  0.000000000
    -9.891203500 -0.074184000  0.000000000    -0.101105619  0.000758293  0.000000000

 POSITION                                       TOTAL-FORCE (eV/Angst)
 -----------------------------------------------------------------------------------
     -5.94570     -0.03451      1.60850         0.000704      0.002284      0.001131
     -1.00010      0.00258      0.71067         0.000704      0.002284     -0.001131
     -3.92127      3.12530      3.02984        -0.000704     -0.002284     -0.001131
     -8.86687      3.08821      3.92767        -0.000704     -0.002284      0.001131
     -6.51921      4.62887      3.51062         0.000768      0.000544     -0.000617
     -1.58632      1.61131      3.42878         0.000063     -0.000819     -0.000113
     -3.33505      1.51657      1.10961        -0.000063      0.000819     -0.000113
     -8.24589      4.75477      1.19145        -0.000768     -0.000544     -0.000617
     -3.30029      4.79187      1.12772        -0.000768     -0.000544      0.000617
     -8.28065      1.47948      1.20956        -0.000063      0.000819      0.000113
     -6.53192      1.57422      3.52873         0.000063     -0.000819      0.000113
     -1.57361      4.66596      3.44689         0.000768      0.000544      0.000617
     -9.85535      4.67328      0.00000         0.000000     -0.000000      0.000000
     -4.93349      1.54540      2.31917         0.000000     -0.000000      0.000000
     -9.87909      1.50830      0.00000         0.000000     -0.000000      0.000000
     -4.90975      4.71037      2.31917         0.000000     -0.000000      0.000000
     -2.91764     -0.01373      4.30153         0.000144      0.000907     -0.000952
     -6.94933      3.10452      0.33681        -0.000144     -0.000907      0.000952
     -7.86325     -0.05082      2.65597         0.000144      0.000907      0.000952
     -2.00373      3.14161      1.98236        -0.000144     -0.000907     -0.000952
 -----------------------------------------------------------------------------------
    total drift:                               -0.000004     -0.000001     -0.000000
```

Strain 3 reversed is ε₃ = −1%, ε₆ = −1.5%.

```
point 1
DAV:   9    -0.525741763019E+03   -0.61622E-06   -0.79365E-07  5200   0.111E-02
   1 F= -.52574176E+03 E0= -.52574176E+03  d E =-.788512-129
  in kB      10.46622     9.84571    13.82830    18.52588     0.00000     0.00000
  largest force 251.2 meV/Å
point 2
DAV:   9    -0.525760812738E+03   -0.37190E-06   -0.17007E-06  5412   0.104E-02
   1 F= -.52576081E+03 E0= -.52576081E+03  d E =-.301377E-93
  in kB       3.03023     3.46908     0.30295    11.27324     0.00000     0.00000
  largest force 27.9 meV/Å
point 3
DAV:   8    -0.525761378125E+03   -0.12272E-06   -0.28458E-06  5408   0.136E-02
   1 F= -.52576138E+03 E0= -.52576138E+03  d E =-.632334E-74
  in kB       1.99631     2.88529     2.57211    11.33853     0.00000     0.00000
  largest force 8.8 meV/Å
point 4
DAV:   6    -0.525761437521E+03   -0.43104E-06   -0.81903E-06  8282   0.196E-02
   1 F= -.52576144E+03 E0= -.52576144E+03  d E =-.911115E-69
  in kB       2.20380     2.95475     2.08665    11.51692     0.00000     0.00000
  largest force 2.4 meV/Å
point 5
DAV:  14    -0.525761425448E+03   -0.18263E-08   -0.18435E-08  4020   0.140E-03
   1 F= -.52576143E+03 E0= -.52576143E+03  d E =-.157327E-68
  in kB       2.56308     3.19959     2.08430    11.54793     0.00000     0.00000
  largest force 3.9 meV/Å
point 6
DAV:  14    -0.525761437191E+03   -0.41036E-08   -0.17410E-08  3978   0.120E-03
   1 F= -.52576144E+03 E0= -.52576144E+03  d E =-.110988E-67
  in kB       2.39764     3.10373     2.13324    11.50884     0.00000     0.00000
  largest force 1.1 meV/Å
point 7
DAV:  14    -0.525761437192E+03    0.49477E-09   -0.14332E-09  3906   0.311E-04
   1 F= -.52576144E+03 E0= -.52576144E+03  d E =-.268746E-67
  in kB       2.39712     3.10317     2.13342    11.50833     0.00000     0.00000
  largest force 1.3 meV/Å
```

The last point's cell, positions and forces are:

```
  volume of cell :      284.64
      direct lattice vectors                 reciprocal lattice vectors
     0.000000000  0.000000000  4.546489200     0.000000000  0.000000000  0.219949934
    -0.047474600  6.329943600 -0.000000000     0.001184911  0.157988178 -0.000000000
    -9.891203500  0.074184000 -0.000000000    -0.101105619 -0.000758293  0.000000000

 POSITION                                       TOTAL-FORCE (eV/Angst)
 -----------------------------------------------------------------------------------
     -6.00313      6.36437      1.58090         0.000193     -0.000227     -0.000455
     -1.05753      6.32728      0.69234         0.000193     -0.000227      0.000455
     -3.95929      3.20473      2.96559        -0.000193      0.000227      0.000455
     -8.90489      3.24182      3.85414        -0.000193      0.000227     -0.000455
     -6.56569      4.74298      3.49397        -0.000290      0.001279     -0.000055
     -1.60865      1.67950      3.34641        -0.000251     -0.000987      0.000117
     -3.36069      1.52256      1.07317         0.000251      0.000987      0.000117
     -8.34233      4.86321      1.22073         0.000290     -0.001279     -0.000055
     -3.39673      4.82612      1.05252         0.000290     -0.001279      0.000055
     -8.30630      1.55966      1.20008         0.000251      0.000987     -0.000117
     -6.55425      1.71659      3.47332        -0.000251     -0.000987     -0.000117
     -1.62009      4.70589      3.32576        -0.000290      0.001279      0.000055
     -0.03561      4.74746      0.00000         0.000000     -0.000000     -0.000000
     -4.95747      1.61958      2.27324         0.000000     -0.000000     -0.000000
     -0.01187      1.58249      0.00000         0.000000     -0.000000     -0.000000
     -4.98121      4.78455      2.27324         0.000000     -0.000000     -0.000000
     -2.96068      6.34390      4.15352         0.000005     -0.000185      0.000338
     -7.00173      3.22520      0.39297        -0.000005      0.000185     -0.000338
     -7.90628      6.38099      2.66621         0.000005     -0.000185     -0.000338
     -2.05613      3.18811      1.88027        -0.000005      0.000185      0.000338
 -----------------------------------------------------------------------------------
    total drift:                                0.000000     -0.000000      0.000000
```

### From the stresses to their changes

With a finite basis, VASP's normal stresses carry an offset, which its energies don't, and which falls as one over the volume. It can be read from any strain that changes the volume, provided that both its cells settled and stayed in the same state. Between the two signs, Simpson's rule gives the work per volume as (σ₊ + 4σ₀ + σ₋)·ε/3, and the excess of that over the rise in energy per volume, divided by the change in relative volume, is the offset.

| strain | work (MPa) | rise in energy (MPa) | change in relative volume | offset (GPa) |
| --- | --- | --- | --- | --- |
| 1 | 9.13 | 0.19 | 0.020 | 0.447 |
| 2 | 8.56 | -0.21 | 0.020 | 0.439 |
| 3 | 8.97 | 0.18 | 0.020 | 0.440 |

Their median, 0.440 GPa, times the unstrained volume over the cell's own, is taken off every normal stress from here on. The values span 0.008 GPa. That leaves the unstrained cell with a stress of 0.028 0.011 0.022 0.000 0.000 0.000 GPa.

Strain 1. Less the offset, the relaxed stress is 1.213 0.376 0.664 0.886 0.000 0.000 GPa, and the opposite strain's -1.168 -0.442 -0.700 -0.923 0.000 0.000. Half their difference is 1.191 0.409 0.682 0.904 0.000 0.000 GPa. From the first points, with the atoms clamped, it is 3.280 1.301 1.429 1.762 0.000 0.000 GPa. The atoms relaxed away from where the strain put them. Taking half the difference between the two signs, the root mean square and the largest shift of each element are, in mÅ: O 29.5 and 43.0; Pt 0.0 and 0.0; Po 31.4 and 31.4.

Strain 2. Less the offset, the relaxed stress is 0.375 1.501 0.701 0.000 0.576 0.000 GPa, and the opposite strain's -0.434 -1.587 -0.755 0.000 -0.595 0.000. Half their difference is 0.405 1.544 0.728 0.000 0.586 0.000 GPa. From the first points, with the atoms clamped, it is 1.304 3.290 1.334 0.000 1.915 0.000 GPa. The atoms relaxed away from where the strain put them. Taking half the difference between the two signs, the root mean square and the largest shift of each element are, in mÅ: O 23.8 and 31.5; Pt 0.0 and 0.0; Po 17.5 and 19.3.

Strain 3. Less the offset, the relaxed stress is 0.656 0.714 0.677 0.000 0.000 1.116 GPa, and the opposite strain's -0.684 -0.754 -0.657 0.000 0.000 -1.151. Half their difference is 0.670 0.734 0.667 0.000 0.000 1.134 GPa. From the first points, with the atoms clamped, it is 1.435 1.339 1.789 0.000 0.000 1.812 GPa. The atoms relaxed away from where the strain put them. Taking half the difference between the two signs, the root mean square and the largest shift of each element are, in mÅ: O 23.1 and 30.4; Pt 0.0 and 0.0; Po 32.8 and 32.8.

### Checks

The energies give a second estimate of each strain's stiffness, ε·Cε/|ε|², which owes nothing to the stresses. It can be much noisier, since the number of plane waves changes in steps with the cell, and so is only a check against gross errors. The sag is the work done on a cell, by the trapezoid rule, less its rise in energy, as a mean over the two signs. It is near zero if the response is linear, and large if the atoms or electrons fell into another state.

| strain | stiffness from the stresses (GPa) | from the energies (GPa) | mean sag (meV/atom) | largest shift of an atom (mÅ) | largest stress that the fit misses (GPa) |
| --- | --- | --- | --- | --- | --- |
| 1 | 78.4 | 78.3 | 0.001 | 44.6 | 0.006 |
| 2 | 74.5 | 75.4 | -0.013 | 32.3 | 0.003 |
| 3 | 72.9 | 73.1 | -0.004 | 32.9 | 0.006 |

To test the k-mesh, strain 1's relaxed cells were calculated again on a 8×6×4 mesh, without relaxing further. Less the offset, the stress came out, in GPa, as:

```
strain 1          1.2104 0.3873 0.6599 0.8854 0.0000 0.0000
strain 1 reversed -1.1683 -0.4305 -0.7028 -0.9228 0.0000 0.0000
```

Divided by the strain's smallest component, 1%, the change in half their difference moves a constant by at most 0.13 GPa.

To test the strain's size, strain 3 was repeated at half of it.

For ε₃ = 0.5%, ε₆ = 0.75%, the points were:

```
point 1
DAV:   9    -0.525772374054E+03   -0.50379E-06   -0.95998E-07  5136   0.108E-02
   1 F= -.52577237E+03 E0= -.52577237E+03  d E =-.207102-104
  in kB     -11.49213   -10.80765   -13.27131    -8.95774     0.00000     0.00000
  largest force 121.7 meV/Å
point 2
DAV:   8    -0.525776997003E+03    0.89533E-06   -0.93465E-06  8746   0.205E-02
   1 F= -.52577700E+03 E0= -.52577700E+03  d E =-.189632E-60
  in kB      -8.08174    -7.91557    -7.05209    -5.47150     0.00000     0.00000
  largest force 18.0 meV/Å
point 3
DAV:   8    -0.525777100039E+03    0.13533E-06   -0.12284E-06  4192   0.123E-02
   1 F= -.52577710E+03 E0= -.52577710E+03  d E =-.345553E-59
  in kB      -8.08882    -8.19537    -8.41722    -5.57335     0.00000     0.00000
  largest force 11.2 meV/Å
point 4
DAV:   6    -0.525777133168E+03    0.37649E-06   -0.24982E-06  5700   0.124E-02
   1 F= -.52577713E+03 E0= -.52577713E+03  d E =-.233370E-58
  in kB      -8.00807    -8.18695    -8.01284    -5.68443     0.00000     0.00000
  largest force 3.1 meV/Å
point 5
DAV:  14    -0.525777137370E+03   -0.83601E-08   -0.18911E-08  4002   0.134E-03
   1 F= -.52577714E+03 E0= -.52577714E+03  d E =-.100357E-57
  in kB      -7.87913    -8.00535    -7.80145    -5.62007     0.00000     0.00000
  largest force 1.4 meV/Å
point 6
DAV:  14    -0.525777137382E+03   -0.18044E-08   -0.14455E-09  3960   0.308E-04
   1 F= -.52577714E+03 E0= -.52577714E+03  d E =-.224382E-57
  in kB      -7.87843    -8.00015    -7.80055    -5.62051     0.00000     0.00000
  largest force 1.3 meV/Å
```

For ε₃ = −0.5%, ε₆ = −0.75%, the points were:

```
point 1
DAV:   9    -0.525772630017E+03   -0.73428E-06   -0.92219E-07  5208   0.112E-02
   1 F= -.52577263E+03 E0= -.52577263E+03  d E =-.270693-112
  in kB       2.72803     2.43909     4.49012     9.15888     0.00000     0.00000
  largest force 124.1 meV/Å
point 2
DAV:   9    -0.525777360532E+03   -0.18541E-06   -0.17598E-06  5288   0.960E-03
   1 F= -.52577736E+03 E0= -.52577736E+03  d E =-.220086E-92
  in kB      -0.96822    -0.63838    -2.11256     5.58203     0.00000     0.00000
  largest force 11.9 meV/Å
point 3
DAV:   8    -0.525777495448E+03    0.18863E-06   -0.98446E-07  4152   0.116E-02
   1 F= -.52577750E+03 E0= -.52577750E+03  d E =-.329881E-82
  in kB      -1.44182    -0.85969    -1.17916     5.61112     0.00000     0.00000
  largest force 4.9 meV/Å
point 4
DAV:   6    -0.525777496271E+03   -0.60369E-07   -0.31673E-06  5912   0.125E-02
   1 F= -.52577750E+03 E0= -.52577750E+03  d E =-.291950E-74
  in kB      -1.24633    -0.76065    -1.41936     5.72927     0.00000     0.00000
  largest force 1.2 meV/Å
point 5
DAV:  14    -0.525777496084E+03    0.40018E-09   -0.60403E-09  4002   0.790E-04
   1 F= -.52577750E+03 E0= -.52577750E+03  d E =-.732511E-64
  in kB      -1.22464    -0.74178    -1.39583     5.72549     0.00000     0.00000
  largest force 2.2 meV/Å
```

Less the offset, the relaxed stress is 0.350 0.363 0.343 0.000 0.000 0.562 GPa, and the opposite strain's -0.319 -0.368 -0.302 0.000 0.000 -0.573. Half their difference is 0.335 0.365 0.322 0.000 0.000 0.567 GPa. Doubled, that is 0.670 0.730 0.645 0.000 0.000 1.135 GPa, against the whole strain's 0.670 0.734 0.667 0.000 0.000 1.134. The difference has a part of 0.0088 GPa that is common to the three normal stresses, and at most 0.0138 GPa besides. The first is read as noise in the pressure, which any strain would have, and over a normal strain of 1% it is 0.88 GPa in a constant. The second holds noise as well as any curvature, and over the whole strain's smallest component, 1%, it is 1.38 GPa.

### The tensor

A least-squares fit of a tensor with the crystal's symmetry to all these stresses has 3 to spare. It leaves at most 0.61 GPa unexplained in a constant, and a standard deviation of 0.58 GPa. With the atoms relaxed it is, in GPa:

```
   119.1     40.7     67.6      0.0      0.0      0.0
    40.7    154.4     73.1      0.0      0.0      0.0
    67.6     73.1     66.7      0.0      0.0      0.0
     0.0      0.0      0.0     60.3      0.0      0.0
     0.0      0.0      0.0      0.0     39.0      0.0
     0.0      0.0      0.0      0.0      0.0     75.6
```

With the atoms clamped it is:

```
   328.0    130.2    143.2      0.0      0.0      0.0
   130.2    329.0    133.6      0.0      0.0      0.0
   143.2    133.6    178.9      0.0      0.0      0.0
     0.0      0.0      0.0    117.5      0.0      0.0
     0.0      0.0      0.0      0.0    127.7      0.0
     0.0      0.0      0.0      0.0      0.0    120.8
```

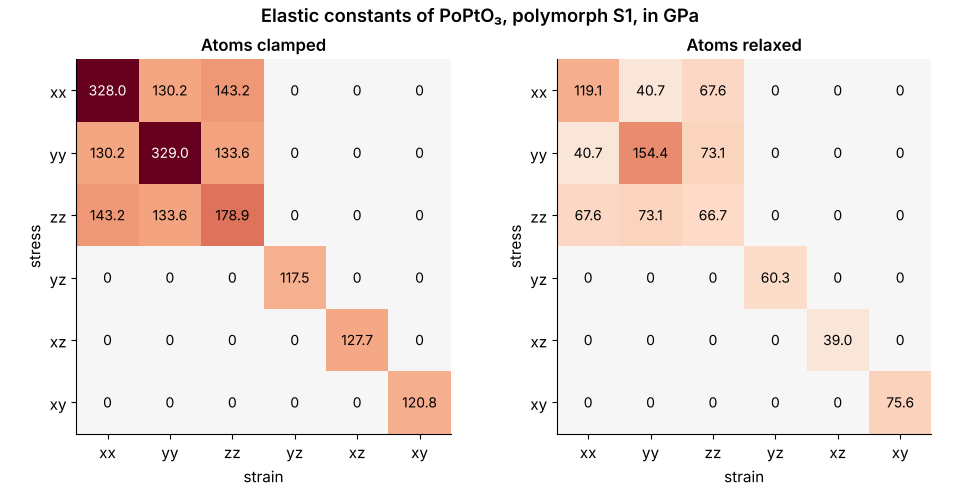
The elastic constants of polymorph S1 in GPa, with the atoms carried along by the strain (left) and after they relax (right). The atoms' own relaxation lowers the six diagonal constants by 37 to 69%.

The error bar of a constant is taken as the root of the summed squares of the fit's scatter, the change with the mesh and the change with the size of the strain, which is √(0.58² + 0.13² + 1.38²) = 1.50 GPa. A constant with an index of 1, 2 or 3 also has the noise in the pressure, which makes √(1.50² + 0.88²) = 1.74 GPa. It covers those alone, as far as the runs here test them. It leaves out the cutoff, the Fourier grids, the limit on forces, the stress left in the unstrained cell, the functional's error and the effect of temperature.

A crystal is mechanically stable if every strain costs energy, which needs all six eigenvalues to be positive in Kelvin's form, where each shear's row and column is multiplied by √2. They are 7.9, 78.1, 94.3, 120.6, 151.1 and 238.0 GPa. It is mechanically stable, since the tensor's least eigenvalue is 7.9 GPa, for a strain in the proportions ε₁ = −0.47, ε₂ = −0.37, ε₃ = 1. This tests uniform strains only. The atoms relax within each strained cell's own size and symmetry, so an unstable vibration need not show.

### A polycrystal's moduli

The compliance is the tensor's inverse. In 1/TPa it is:

```
   28.05    12.58   -42.18     0.00     0.00     0.00
   12.58    19.10   -33.66     0.00     0.00     0.00
  -42.18   -33.66    94.56     0.00     0.00     0.00
    0.00     0.00     0.00    16.58     0.00     0.00
    0.00     0.00     0.00     0.00    25.61     0.00
    0.00     0.00     0.00     0.00     0.00    13.23
```

Voigt's bound gives every grain the same strain. With A = C₁₁ + C₂₂ + C₃₃ = 340.2, B = C₁₂ + C₁₃ + C₂₃ = 181.4 and D = C₄₄ + C₅₅ + C₆₆ = 174.9 GPa, the bulk modulus is (A + 2B)/9 = 78.1 GPa and the shear modulus (A − B + 3D)/15 = 45.6 GPa. Reuss's bound gives every grain the same stress. The same sums of the compliance are A′ = 141.71, B′ = -63.26 and D′ = 55.43 per TPa, so the bulk modulus is 1/(A′ + 2B′) = 65.8 GPa and the shear modulus 15/(4A′ − 4B′ + 3D′) = 15.2 GPa.

Hill's means of the two bounds are K = 72.0 GPa and G = 30.4 GPa. Young's modulus is then 9KG/(3K + G) = 79.9 GPa, and Poisson's ratio (3K − 2G)/(6K + 2G) = 0.315. The universal index of anisotropy comes from the ratios of the bounds, as 5 × 45.568/15.211 + 78.105/65.832 − 6 = 10.17, where an isotropic solid has 0. The bounds are so far apart that the means are only a rough guide.

Pugh's ratio K/G is 2.37. The larger it is, the more easily the crystal shears for its resistance to compression.

### How it depends on direction

Written with four indices, C_ijkl is the entry of Voigt's matrix, and S_ijkl is that of the compliance above, halved for each of its two pairs of indices that is a shear. Along a unit vector n, Young's modulus is 1/(S_ijkl n_i n_j n_k n_l), and the linear compressibility, by which a pressure shortens that direction, is S_ijkk n_i n_j. The shear modulus and Poisson's ratio also depend on a second direction at right angles, so the table has their ranges. The squares of the three sound speeds are the eigenvalues of C_ijkl n_j n_l over the density. The directions are those of the conventional cell.

| direction | Young's modulus (GPa) | linear compressibility (1/TPa) | shear modulus (GPa) | Poisson's ratio | sound speeds (km/s) |
| --- | --- | --- | --- | --- | --- |
| [1 0 0] | 35.7 | -1.55 | 39.0 to 75.6 | -0.45 to 1.50 | 1.93, 2.69, 3.38 |
| [0 1 0] | 52.4 | -1.98 | 60.3 to 75.6 | -0.66 to 1.76 | 2.40, 2.69, 3.84 |
| [0 0 1] | 10.6 | 18.72 | 39.0 to 60.3 | 0.36 to 0.45 | 1.93, 2.40, 2.53 |
| [1 1 0] | 42.3 | -1.68 | 43.5 to 48.9 | -0.61 to 1.68 | 2.08, 2.18, 3.86 |
| [1 0 1] | 74.7 | 2.04 | 7.6 to 72.3 | -0.33 to 1.17 | 1.50, 2.64, 3.46 |
| [0 1 1] | 125.3 | 5.16 | 6.1 to 57.1 | -0.44 to 0.79 | 1.46, 2.46, 3.94 |
| [1 1 1] | 77.2 | 1.03 | 9.6 to 50.9 | -0.59 to 1.51 | 1.79, 2.19, 3.86 |

Over all directions, given as Cartesian unit vectors, Young's modulus runs from 10.6 GPa along (0.00, 0.00, 1.00) to 143.8 GPa along (0.34, 0.78, 0.52), and the linear compressibility runs from -1.98 per TPa along (0.00, 1.00, 0.00) to 18.72 per TPa along (0.00, 0.00, 1.00). The shear modulus runs from 4.8 to 75.6 GPa, and Poisson's ratio from -0.75 to 1.82. It lengthens along one direction under pressure. For some directions of pull it widens sideways, with a negative Poisson's ratio.

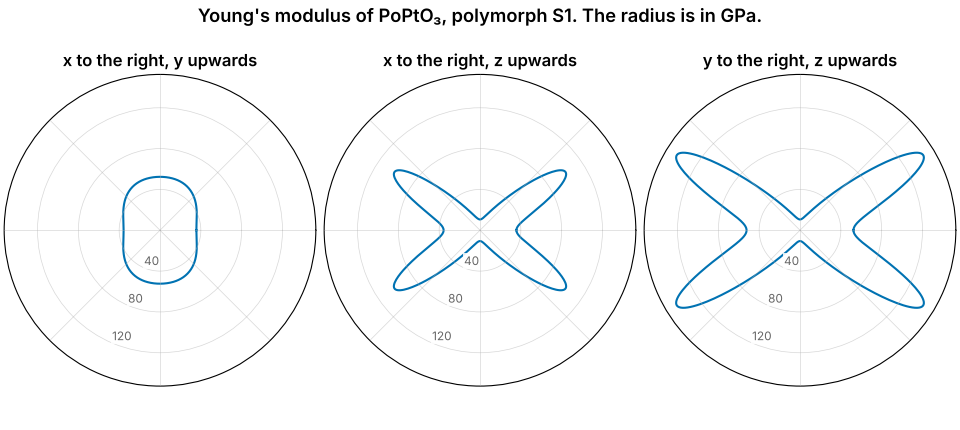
Young's modulus of polymorph S1 along each direction in the three Cartesian planes. An isotropic solid would give three equal circles. Over all directions, in these planes or not, it runs from 10.6 to 143.8 GPa.

### Sound and the Debye temperature

With the standard atomic masses, or that of one of its longest-lived isotopes for an element that has none, the cell's 1808.25 u in 287.53 Å³ make a density ρ of 10.443 g/cm³. In a polycrystal the longitudinal speed is √((K + 4G/3)/ρ) = 3.282 km/s and the transverse √(G/ρ) = 1.706 km/s. With these as v_l and v_t, Debye's mean speed is v = [(2/v_t³ + 1/v_l³)/3]^(−1/3) = 1.909 km/s. Averaging the single crystal's own 1/v³ over directions gives 1.952 km/s instead. With 20 atoms in the cell, Debye's wave number is k_D = (6π² N/V)^(1/3) = 1.6030 per Å, and the Debye temperature is ħ k_D v/k_B = 234 K. It governs the lattice's heat capacity at low temperatures, and ignores the optical branches.

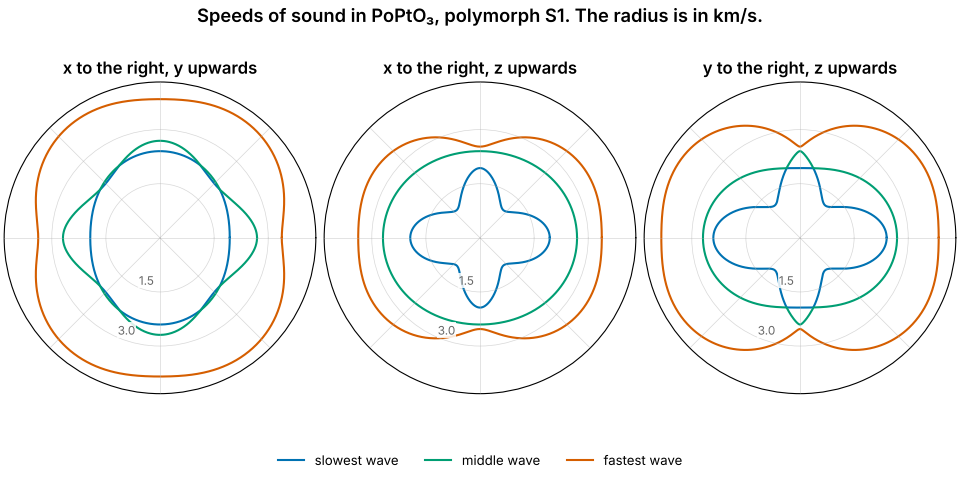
The phase speeds of the three sound waves of polymorph S1 along each direction in the three Cartesian planes. In these planes the slowest falls to 1.00 km/s, and the fastest reaches 4.00 km/s.

For error bars, the working above was repeated on 1,000 tensors. In each, every independent constant was shifted by a Gaussian draw with a standard deviation of 1.50 GPa. The noise in the pressure, 0.88 GPa, was drawn once for all the constants whose indices are both at most 3, and separately for each that has one such index. Half the range that holds the middle 68% of the results gives K = 72.0 ± 1.6 GPa, G = 30.4 ± 1.5 GPa, a Young's modulus of 79.9 ± 3.7 GPa, a Poisson's ratio of 0.315 ± 0.006, a longitudinal speed of 3.28 ± 0.05 km/s, a transverse speed of 1.71 ± 0.04 km/s and a Debye temperature of 234 ± 6 K. These leave out the uncertainty of Hill's mean itself, which the bounds put within ±6.1 GPa for K and ±15.2 GPa for G.

### Films

A film that is held to a substrate has an equal strain e in its plane and no stress on its faces. Its energy per volume is M e², where M is the plane's biaxial modulus, and its strain along the normal is proportional to e. The tensor gives these for the low-index planes:

| plane | biaxial modulus (GPa) | normal strain over e | energy at a misfit of 2% (meV/atom) |
| --- | --- | --- | --- |
| (1 0 0) | 134.4 | -0.91 | 4.8 |
| (0 1 0) | 118.6 | -0.74 | 4.3 |
| (0 0 1) | 29.1 | -2.11 | 1.0 |
| (1 1 0) | 149.9 | -0.54 | 5.4 |
| (1 0 1) | 50.2 | -1.95 | 1.8 |
| (0 1 1) | 132.1 | -1.16 | 4.7 |
| (1 1 1) | 149.3 | -0.92 | 5.4 |

### How far to trust it

These are the constants of a perfect crystal at 0 K without vibrations. Warming usually softens a crystal, and pores soften a polycrystal much more. No error bar here covers the functional's own error.
